# Inelastic neutron scattering: Cr2SnCl10, polymorph S5

The nominal charges in Cr2SnCl10 are Cr +3, Sn +4 and Cl -1.

The phonons here are calculated in the learned interatomic potential that was used for the structure search.

A neutron that creates a phonon loses that phonon's energy, so the scattering at each momentum transfer Q maps the spectrum. For one mode of angular frequency ω and eigenvector e, the strength is |Σ b·exp(−Q·U·Q/2)·(Q·e)/√m|²·(n + 1)·ħ/(2ω). Σ runs over the primitive cell's N atoms, b is the natural element's coherent scattering length in pymatgen's table, U the atom's mean square displacement, m its mass and n the mode's occupation. The dynamical matrix is taken at Q with the atoms' positions in its phases, so e already holds the phase factor through which the atoms interfere. S(Q, E) is the sum of the strengths in an energy bin, averaged over the directions of Q, and divided by N and by the bin's width. Modes under 0.1 THz are left out.

## Polymorph S5

The phonons are the learned potential's, from a supercell of 1560 atoms. In each of 40 shells of Q, 0.25 1/Å thick, 100 vectors were drawn at random. The table gives S(Q, E) in thousandths of fm² per meV and atom, averaged over ranges of Q in 1/Å. Empty rows are skipped. Below the optical modes the scattering comes from few of the vectors, and is the least sure. Warming fills the low modes, but its thermal factor also weakens every one-phonon line, so the warm spectrum can lie under the cold one at high energies.

| Energy (meV) | 20 K, Q 0 to 2 | 20 K, Q 2 to 4 | 20 K, Q 4 to 6 | 20 K, Q 6 to 8 | 20 K, Q 8 to 10 | 300 K, Q 2 to 10 |
| --- | --- | --- | --- | --- | --- | --- |
| 0.0 to 1.4 | 2.9 | 38.6 | 79.7 | 245.2 | 357.0 | 528.8 |
| 1.4 to 2.7 | 57.7 | 533.9 | 1057.2 | 1730.5 | 2274.8 | 1440.2 |
| 2.7 to 4.1 | 48.8 | 392.3 | 843.0 | 1283.0 | 1623.5 | 939.1 |
| 4.1 to 5.5 | 46.1 | 369.4 | 797.9 | 1262.8 | 1516.7 | 742.4 |
| 5.5 to 6.8 | 30.3 | 225.2 | 518.8 | 809.9 | 1088.6 | 565.0 |
| 6.8 to 8.2 | 5.2 | 61.1 | 145.7 | 267.8 | 404.5 | 347.7 |
| 8.2 to 9.5 | 2.8 | 37.1 | 77.6 | 169.5 | 215.2 | 191.4 |
| 9.5 to 10.9 | 2.3 | 26.8 | 65.3 | 149.3 | 188.8 | 148.0 |
| 10.9 to 12.3 | 9.9 | 63.1 | 163.9 | 251.4 | 354.8 | 143.5 |
| 12.3 to 13.6 | 17.6 | 117.1 | 277.6 | 459.0 | 561.4 | 164.2 |
| 13.6 to 15.0 | 14.0 | 117.1 | 275.3 | 468.8 | 665.8 | 300.6 |
| 15.0 to 16.4 | 15.6 | 126.1 | 297.8 | 469.8 | 616.9 | 178.6 |
| 16.4 to 17.7 | 10.9 | 69.4 | 185.1 | 301.7 | 466.2 | 211.9 |
| 17.7 to 19.1 | 7.8 | 53.9 | 139.3 | 255.6 | 357.1 | 174.5 |
| 19.1 to 20.4 | 2.6 | 17.9 | 45.7 | 81.6 | 124.2 | 56.3 |
| 20.4 to 21.8 | 2.1 | 17.3 | 32.5 | 56.7 | 104.9 | 41.8 |
| 21.8 to 23.2 | 6.9 | 44.4 | 114.2 | 170.6 | 259.7 | 111.4 |
| 23.2 to 24.5 | 3.0 | 20.7 | 57.2 | 95.7 | 152.9 | 59.5 |
| 24.5 to 25.9 | 3.3 | 31.9 | 64.7 | 104.4 | 167.4 | 69.4 |
| 25.9 to 27.3 | 0.2 | 3.3 | 4.7 | 6.6 | 8.3 | 4.5 |
| 30.0 to 31.4 | 2.5 | 34.4 | 84.5 | 155.2 | 230.8 | 88.8 |
| 31.4 to 32.7 | 5.1 | 45.8 | 112.3 | 208.1 | 283.3 | 112.1 |
| 32.7 to 34.1 | 4.8 | 33.0 | 91.7 | 177.1 | 260.7 | 91.9 |
| 34.1 to 35.4 | 0.2 | 1.2 | 2.6 | 4.0 | 11.0 | 2.9 |
| 36.8 to 38.2 | 10.7 | 47.5 | 127.1 | 221.3 | 319.1 | 112.3 |
| 38.2 to 39.5 | 2.9 | 11.5 | 36.2 | 63.0 | 95.1 | 32.9 |
| 39.5 to 40.9 | 1.6 | 7.9 | 23.5 | 43.5 | 64.7 | 21.1 |
| 40.9 to 42.3 | 1.1 | 3.6 | 13.6 | 25.1 | 31.8 | 11.3 |
| 42.3 to 43.6 | 1.8 | 7.9 | 21.7 | 40.6 | 62.5 | 19.8 |
| 43.6 to 45.0 | 1.0 | 4.0 | 11.2 | 19.1 | 27.8 | 9.1 |
| 45.0 to 46.3 | 5.1 | 24.2 | 67.0 | 118.2 | 150.3 | 25.5 |
| 46.3 to 47.7 | 2.8 | 10.0 | 30.3 | 62.0 | 85.2 | 25.8 |
| 47.7 to 49.1 | 0.2 | 1.6 | 5.2 | 7.0 | 10.9 | 3.2 |
| 49.1 to 50.4 | 3.6 | 18.9 | 47.9 | 75.8 | 96.1 | 7.6 |
| 50.4 to 51.8 | 3.7 | 17.8 | 45.8 | 73.4 | 92.6 | 8.8 |
| 51.8 to 53.2 | 0.3 | 1.5 | 4.2 | 6.4 | 9.0 | 0.9 |

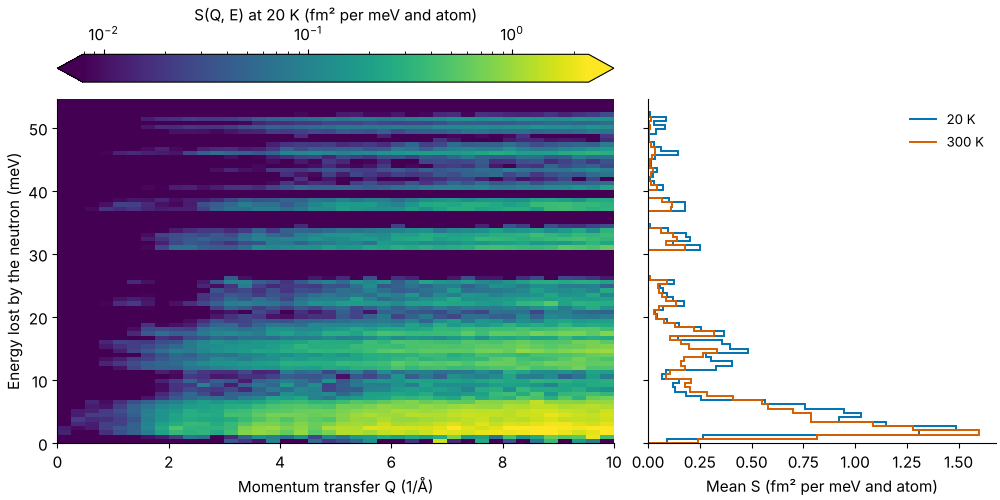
The coherent one-phonon scattering by a powder of S5 at 20 K (left, on a logarithmic scale), and its mean over Q from 2 to 10 1/Å at two temperatures (right). The speckle comes from sampling 100 vectors in each shell of Q.

These are the peaks of the mean spectrum at 20 K. A peak is a bin, 0.68 meV wide, that stands over three combined standard errors above the dip between it and any higher one. The search starts after the first bin that lies wholly above 0.1 THz, and at most the ten highest are listed.

| Energy (meV) | THz | S (fm² per meV and atom) | Standard error of S over ten batches of directions |
| --- | --- | --- | --- |
| 2.4 | 0.58 | 1.4875 | ±0.0391 |
| 4.4 | 1.07 | 1.0288 | ±0.0120 |
| 12.6 | 3.05 | 0.4053 | ±0.0092 |
| 14.7 | 3.54 | 0.4851 | ±0.0101 |
| 17.4 | 4.20 | 0.3654 | ±0.0072 |
| 22.2 | 5.36 | 0.1759 | ±0.0069 |
| 31.0 | 7.50 | 0.2525 | ±0.0084 |
| 32.4 | 7.83 | 0.2025 | ±0.0043 |
| 37.8 | 9.15 | 0.1798 | ±0.0040 |
| 46.0 | 11.12 | 0.1470 | ±0.0024 |

## Limits

As a test, six supercells were drawn from the harmonic phonons' own distribution of displacements, with zero-point motion. This is the rms force that the harmonic constants miss in them, as a share of the whole, at the first of 100, 300 and 600 K where it passes 40%. The test's supercell is smaller than the phonons', and has harmonic constants of its own. A large share need not shift an element's mean frequency much.

| T (K) | All atoms of S5 | Cl | Cr | Sn |
| --- | --- | --- | --- | --- |
| 300 | 48% | 55% | 21% | 49% |

The bars cover the sampling alone. Incoherent scattering, absorption, scattering by several phonons and the modes' widths are left out, as is which Q and E an instrument can reach. In S5 48% of the rms force at 300 K isn't harmonic, so its values at that temperature and above are rough. No separate long-range electric term is added to the phonons, so the splitting of longitudinal from transverse optical modes is missing at Γ and rough near it. The potential has no spins, and magnetic scattering is left out.
